# Surface energies, cleavage and equilibrium shape: Cs6SrCaEuHg2PbCl18, polymorph F1

The nominal charges in Cs6SrCaEuHg2PbCl18 are Cs +1, Sr +2, Ca +2, Eu +2, Hg +2, Pb +2 and Cl -1.

## Set-up

The slabs are cut from F1-1, the ordering of polymorph F1 that stands for the most weight at 300 K, 63%. Miller indices refer to the conventional P4bm cell with a = 7.590, b = 7.590 and c = 33.214 Å, α = 90.0°, β = 90.0° and γ = 90.0°.

A face's energy γ is what it costs to make a unit of its area, found from a slab with two faces: γ = (E_slab − N e_crystal)/2A, where the slab has N atoms and A is the area of one side. It sets which faces a crystal shows, where it cleaves, and how much small particles or thin films pay for their surface.

The many faces and cuts are ranked first in PET-OMat, an open machine-learned potential trained on PBE and PBE+U, with the D3 dispersion correction added. The faces tried are the lattice's densest planes and those whose planes of atoms lie furthest apart. Each is cut between every two planes of atoms, through a plane whose atoms can be shared between the two sides, and along the path that breaks the weakest bonds, which needn't be flat. Every slab has the crystal's own composition. The lowest cuts are relaxed with their middle held, first in their own symmetry and then after a random shake of 0.1 Å.

## The ranking in PET-OMat

| Face | Spacing of lattice planes (Å) | Widest empty space between planes of atoms (Å) | Faces of its kind, with their opposites |
| --- | --- | --- | --- |
| (001) | 33.21 | 2.86 | 2 |
| (100) | 7.59 | 1.29 | 4 |
| (101) | 7.40 | 0.52 | 8 |
| (102) | 6.90 | 0.48 | 8 |
| (103) | 6.26 | 1.04 | 8 |
| (104) | 5.60 | 0.38 | 8 |
| (110) | 5.37 | 1.82 | 4 |
| (111) | 5.30 | 0.42 | 8 |
| (112) | 5.11 | 0.72 | 8 |
| (105) | 5.00 | 0.21 | 8 |
| (116) | 3.85 | 1.23 | 8 |
| (113) | 4.83 | 1.13 | 8 |

For the cuts that were relaxed the program returned the following, with energies in J/m². Each relaxation has at most 90 steps, and a shake is kept only if it gains over 0.02 J/m² and 4%. A result is rejected if an atom moves over 3 Å, atoms come too close, the slab swells by 2.4 Å or its surface energy falls below −0.03 J/m², which may also drop a real reconstruction. Broken bonds are counted for one surface cell, whose area is given. A bond's cutoff is put in the widest gap among that pair's distances in the crystal, between 1.15 and 1.4 times the shortest, which gives 3.40 Å for Ca–Cl, 3.36 Å for Hg–Cl, 3.59 Å for Pb–Cl, 3.59 Å for Sr–Cl, 4.25 Å for Cs–Cl and 3.47 Å for Eu–Cl.

| Face | Atoms | Area (Å²) | Like sides | Broken bonds | Largest move (Å) | As cut | Relaxed | Shaken |
| --- | --- | --- | --- | --- | --- | --- | --- | --- |
| (001) | 60 | 57.6 | no | 2 Hg–Cl, 8 Cs–Cl | 0.45 | 0.267 | 0.241 | 0.208 |
| (001) | 60 | 57.6 | no | 2 Pb–Cl, 4 Cs–Cl | 0.20 | 0.239 | 0.219 | 0.220 |
| (001) | 60 | 57.6 | no | 2 Pb–Cl, 4 Cs–Cl | 0.18 | 0.245 | 0.226 | 0.219 |
| (110) | 120 | 356.5 | no | 2 Pb–Cl, 42 Cs–Cl, 2 Sr–Cl, 2 Eu–Cl, 4 Hg–Cl, 2 Ca–Cl | 0.57 | 0.292 | 0.262 | 0.262 |
| (001) | 60 | 57.6 | no | 4 Cs–Cl, 2 Sr–Cl | 0.18 | 0.280 | 0.263 | 0.263 |
| (111) | 120 | 361.2 | no | 2 Eu–Cl, 44 Cs–Cl, 6 Hg–Cl, 2 Ca–Cl, 2 Pb–Cl, 2 Sr–Cl | 1.11 | 0.352 | 0.272 | 0.272 |
| (111) | 120 | 361.2 | no | 8 Hg–Cl, 2 Sr–Cl, 44 Cs–Cl, 2 Eu–Cl, 2 Ca–Cl, 2 Pb–Cl | 1.80 | 0.368 | 0.284 | 0.284 |
| (100) | 120 | 252.1 | yes | 4 Hg–Cl, 24 Cs–Cl, 2 Ca–Cl, 2 Eu–Cl, 2 Sr–Cl, 2 Pb–Cl | 0.44 | 0.344 | 0.285 | 0.285 |
| (100) | 120 | 252.1 | yes | 4 Hg–Cl, 24 Cs–Cl, 2 Ca–Cl, 2 Eu–Cl, 2 Sr–Cl, 2 Pb–Cl | 0.44 | 0.344 | 0.286 | 0.286 |
| (100) | 120 | 252.1 | yes | 24 Cs–Cl, 2 Ca–Cl, 4 Hg–Cl, 2 Eu–Cl, 2 Sr–Cl, 2 Pb–Cl | 0.44 | 0.350 | 0.287 | 0.287 |
| (001) | 60 | 57.6 | no | 4 Cs–Cl, 2 Sr–Cl | 0.17 | 0.303 | 0.288 | 0.286 |
| (110) | 120 | 356.5 | no | 40 Cs–Cl, 4 Pb–Cl, 2 Sr–Cl, 2 Eu–Cl, 4 Hg–Cl, 2 Ca–Cl | 0.70 | 0.330 | 0.295 | rejected |
| (111) | 120 | 361.2 | no | 44 Cs–Cl, 4 Sr–Cl, 4 Hg–Cl, 2 Eu–Cl, 2 Pb–Cl, 2 Ca–Cl | 1.19 | 0.368 | 0.300 | 0.300 |
| (112) | 120 | 374.7 | no | 46 Cs–Cl, 2 Eu–Cl, 2 Ca–Cl, 4 Pb–Cl, 6 Hg–Cl, 2 Sr–Cl | 1.96 | 0.363 | 0.301 | 0.301 |
| (112) | 120 | 374.7 | no | 48 Cs–Cl, 5 Hg–Cl, 2 Eu–Cl, 3 Pb–Cl, 4 Sr–Cl, 2 Ca–Cl | 1.44 | 0.413 | 0.311 | 0.311 |
| (111) | 120 | 361.2 | no | 44 Cs–Cl, 4 Sr–Cl, 4 Hg–Cl, 2 Eu–Cl, 2 Pb–Cl, 2 Ca–Cl | 1.12 | 0.415 | 0.322 | 0.322 |
| (101) | 120 | 258.6 | no | 24 Cs–Cl, 2 Eu–Cl, 6 Hg–Cl, 2 Ca–Cl, 2 Pb–Cl, 2 Sr–Cl | 1.40 | 0.391 | 0.324 | 0.324 |
| (113) | 120 | 396.2 | no | 48 Cs–Cl, 4 Ca–Cl, 8 Hg–Cl, 2 Sr–Cl, 2 Pb–Cl, 2 Eu–Cl | 1.53 | 0.470 | 0.332 | 0.332 |
| (101) | 120 | 258.6 | no | 28 Cs–Cl, 2 Eu–Cl, 6 Hg–Cl, 2 Ca–Cl, 2 Sr–Cl, 2 Pb–Cl | 1.19 | 0.403 | 0.337 | 0.337 |
| (100) | 120 | 252.1 | no | 24 Cs–Cl, 2 Ca–Cl, 2 Eu–Cl, 2 Sr–Cl, 2 Pb–Cl, 4 Hg–Cl | 1.60 | 0.501 | 0.349 | 0.349 |
| (113) | 120 | 396.2 | no | 48 Cs–Cl, 4 Ca–Cl, 4 Pb–Cl, 2 Eu–Cl, 2 Sr–Cl, 6 Hg–Cl | 1.74 | 0.462 | 0.351 | 0.351 |
| (112) | 120 | 374.7 | no | 46 Cs–Cl, 4 Hg–Cl, 4 Pb–Cl, 2 Eu–Cl, 4 Sr–Cl, 2 Ca–Cl | 1.54 | 0.431 | 0.354 | 0.354 |
| (101) | 120 | 258.6 | no | 26 Cs–Cl, 5 Hg–Cl, 2 Eu–Cl, 3 Sr–Cl, 2 Ca–Cl, 2 Pb–Cl | 2.19 | 0.520 | 0.354 (cut to 40 steps, as more were rejected) | rejected |
| (113) | 120 | 396.2 | no | 50 Cs–Cl, 4 Pb–Cl, 6 Sr–Cl, 4 Hg–Cl, 2 Eu–Cl, 2 Ca–Cl | 1.40 | 0.417 | 0.371 | 0.371 |
| (102) | 120 | 277.2 | no | 28 Cs–Cl, 2 Eu–Cl, 6 Hg–Cl, 4 Pb–Cl, 2 Ca–Cl, 2 Sr–Cl | 1.40 | 0.474 | 0.377 | 0.377 |
| (112) | 120 | 374.7 | no | 46 Cs–Cl, 6 Sr–Cl, 4 Hg–Cl, 2 Pb–Cl, 2 Eu–Cl, 2 Ca–Cl | 1.53 | 0.463 | 0.382 (cut to 40 steps, as more were rejected) | rejected |
| (101) | 120 | 258.6 | no | 28 Cs–Cl, 4 Hg–Cl, 4 Sr–Cl, 2 Pb–Cl, 2 Eu–Cl, 2 Ca–Cl | 2.81 | 0.553 | 0.383 | rejected |
| (102) | 120 | 277.2 | no | 28 Cs–Cl, 2 Ca–Cl, 6 Hg–Cl, 2 Pb–Cl, 3 Eu–Cl, 3 Sr–Cl | 1.71 | 0.526 | 0.388 (cut to 40 steps, as more were rejected) | rejected |
| (113) | 120 | 396.2 | no | 48 Cs–Cl, 4 Pb–Cl, 4 Hg–Cl, 6 Sr–Cl, 2 Eu–Cl, 2 Ca–Cl | 1.61 | 0.494 | 0.409 | 0.409 |
| (103) | 120 | 305.7 | no | 30 Cs–Cl, 3 Eu–Cl, 3 Sr–Cl, 3 Pb–Cl, 6 Hg–Cl, 3 Ca–Cl | 1.48 | 0.530 | 0.415 | 0.415 |
| (104) | 120 | 341.6 | no | 7 Hg–Cl, 36 Cs–Cl, 4 Sr–Cl, 3 Pb–Cl, 3 Ca–Cl, 3 Eu–Cl | 2.11 | 0.571 | 0.424 (cut to 40 steps, as more were rejected) | rejected |
| (105) | 120 | 382.8 | no | 40 Cs–Cl, 4 Ca–Cl, 6 Hg–Cl, 4 Sr–Cl, 4 Pb–Cl, 4 Eu–Cl | 2.00 | 0.553 | 0.431 | 0.431 |
| (105) | 120 | 382.8 | no | 40 Cs–Cl, 4 Ca–Cl, 6 Hg–Cl, 4 Sr–Cl, 4 Pb–Cl, 4 Eu–Cl | 1.84 | 0.554 | 0.431 | 0.431 |
| (104) | 120 | 341.6 | no | 36 Cs–Cl, 7 Hg–Cl, 4 Sr–Cl, 3 Pb–Cl, 3 Ca–Cl, 3 Eu–Cl | 1.98 | 0.578 | 0.436 (cut to 40 steps, as more were rejected) | rejected |
| (116) | 180 | 496.6 | no | 60 Cs–Cl, 2 Ca–Cl, 6 Sr–Cl, 6 Hg–Cl, 6 Pb–Cl, 4 Eu–Cl | 1.86 | 0.645 | 0.455 (cut to 40 steps, as more were rejected) | rejected |
| (103) | 120 | 305.7 | no | 5 Pb–Cl, 30 Cs–Cl, 2 Eu–Cl, 6 Hg–Cl, 3 Ca–Cl, 2 Sr–Cl | 1.40 | 0.538 | 0.459 | 0.459 |
| (103) | 120 | 305.7 | no | 32 Cs–Cl, 4 Sr–Cl, 5 Hg–Cl, 3 Pb–Cl, 3 Ca–Cl, 3 Eu–Cl | 1.35 | 0.629 | 0.485 (cut to 40 steps, as more were rejected) | rejected |
| (116) | 180 | 496.6 | no | 8 Pb–Cl, 60 Cs–Cl, 8 Hg–Cl, 2 Eu–Cl, 4 Ca–Cl, 2 Sr–Cl | 1.62 | 0.605 | 0.486 | 0.486 |
| (102) | 120 | 277.2 | no | 3 Sr–Cl, 3 Ca–Cl, 28 Cs–Cl, 5 Hg–Cl, 2 Pb–Cl, 3 Eu–Cl | 1.44 | 0.666 | 0.546 (cut to 15 steps, as more were rejected) | rejected |

A face's best cut is its lowest, though a tie within 5% goes to one with like sides, and then to the one with fewest atoms. The whole ranking took 14 minutes on a machine with 16 CPU cores.

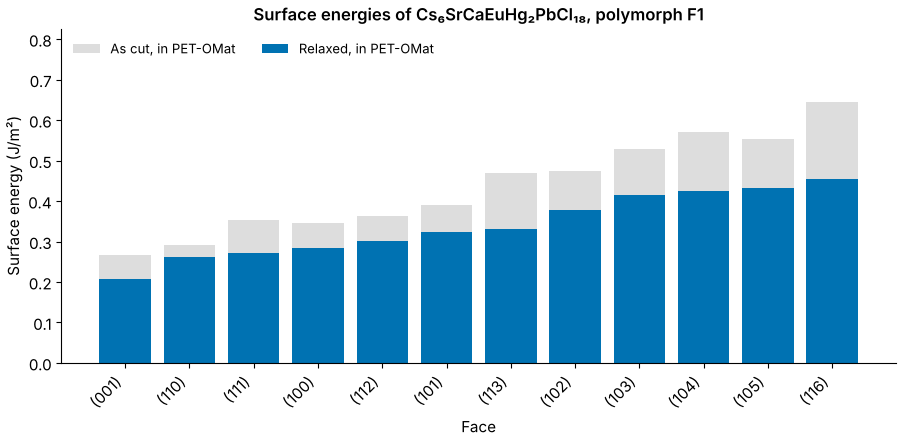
The energy of each face's best cut, before and after relaxing in PET-OMat.

## The equilibrium shape

By Wulff's construction, the shape of least surface energy for its volume has each face at a distance from the centre in proportion to its γ. A face whose plane lies outside the others' doesn't appear. Where a slab's sides differ, both get their mean energy.

| Face | γ (J/m²) | Share of the area |
| --- | --- | --- |
| (001) | 0.208 | 37% |
| (110) | 0.262 | 16% |
| (111) | 0.272 | 25% |
| (100) | 0.285 | 21% |
| (112) | 0.301 | none |
| (101) | 0.324 | under 1% |
| (113) | 0.332 | none |
| (102) | 0.377 | none |
| (103) | 0.415 | none |
| (104) | 0.424 | none |
| (105) | 0.431 | none |
| (116) | 0.455 | none |

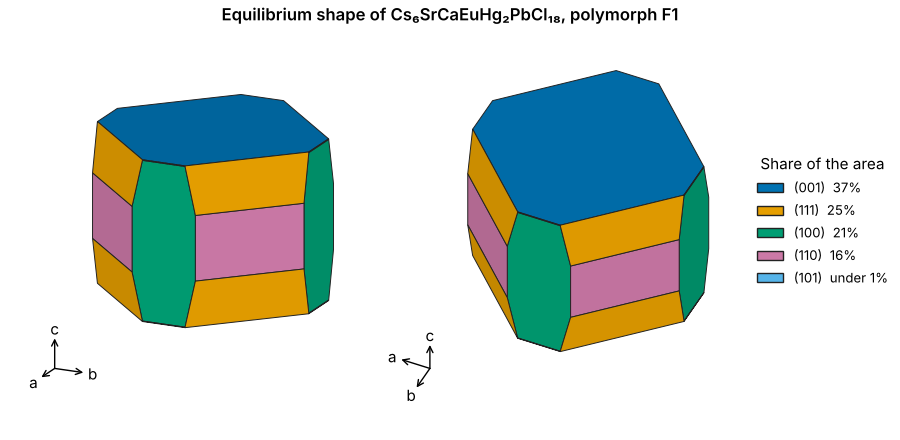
The equilibrium shape by Wulff's construction from PET-OMat's surface energies, seen from two directions. Faces that symmetry makes equal share a colour with their opposites, and the arrows are the cell's edges.

The mean over the area is Σ share × γ = 0.249 J/m², and the faces' spread about it is 13% of that. With the distances in units of γ, the shape has an area of 1.19 and a volume of 0.09888, so its shape factor A/V^(2/3) is 5.56, against (36π)^(1/3) = 4.84 for a sphere. The crystal has 31.89 Å³ an atom, so a particle whose volume is that of a cube of side L has a surface energy per atom of 15.56 meV/Å² × 5.56 × 31.89 Å³/L, which is 55 meV for 5 nm, 14 meV for 20 nm and 3 meV for 100 nm.

## The slabs' thickness

Low cuts are relaxed again in PET-OMat, and then with more repeats and a deeper skin of free atoms. They aren't shaken, so they can lie above the ranking's values. It returned:

| Face | Atoms | Thickness (Å) | Energy (eV) | Crystal's energy per atom (eV) | γ (J/m²) |
| --- | --- | --- | --- | --- | --- |
| (001) | 60 | 30.72 | −230.3077 | −3.867325 | 0.2408 |
| (001) | 120 | 63.94 | −462.3653 | −3.867325 | 0.2383 |
| (001) | 180 | 97.15 | −694.4195 | −3.867325 | 0.2362 |

## Result

No slab of F1-1 was finished in DFT. In PET-OMat the lowest face is (001) at 0.21 J/m². Its cut breaks 2 Hg–Cl bonds and 8 Cs–Cl bonds in each surface cell. Making two such faces takes 2γ = 0.42 J/m², or 26 meV/Å². In PET-OMat the 12 faces run from 0.21 to 0.45 J/m².

By PET-OMat's energies the equilibrium crystal has the most area on (001) (37% of its area), (111) (25%) and (100) (21%), with a mean of 0.25 J/m².

## Limits

The faces are clean, in vacuum and at 0 K, and have the crystal's own composition. A rearrangement that one shake missed, a reconstruction in a larger cell, another termination or adsorbed molecules could lower them. F1-441, which stands for 34% of the weight at 300 K, has no slab in DFT. In PET-OMat an atom moves over 2 Å on (104), which may be a reaction. DFT didn't check that, and the ranking depends on it. (001) has no DFT value, since its run didn't finish. PET-OMat's values have no error bar, and it has no explicit spins, though this crystal is a magnet. Spin–orbit coupling is left out, though it is strong in Hg and Pb.



Further known sources of error: forms, sites, paths or phases that the search missed.
